# Polymorphs under pressure: Be3V3Cu2IO12, polymorph S1

DFT here is VASP in r²SCAN+rVV10.

The nominal charges in Be3V3Cu2IO12 are Be +2, V +5, Cu +2, I -1 and O -2.

## The polymorphs of Be3V3Cu2IO12 under pressure

Pressure favours the denser polymorph, since its free energy rises at a rate equal to its volume. All are counted from S1, which has the lowest free energy at 300 K among those calculated in DFT, though it need not have the lowest static energy. To first order, one that lies ΔF above it and differs in volume by ΔV overtakes it at P = −ΔF/ΔV, where one GPa times one Å³ is 6.2415 meV. The static energy ΔE gives a second estimate, without vibrations or the orderings' entropy.

No new runs are needed for this. A static energy is that of the polymorph's lowest state, as it was relaxed for the ranking in r²SCAN+rVV10 without a U and with spins started parallel, with no spin–orbit coupling, and a volume is the mean over its states by their shares at 300 K. The free energies are those of the polymorphs' ranking, which adds the learned potential's harmonic vibrations and the orderings' entropy to DFT's energies. A relaxation settles a volume only roughly, so a ΔV within a chosen 0.5%, here 0.067 Å³/atom, is taken to leave the crossing unresolved.

| polymorph | volume (Å³/atom) | ΔV (Å³/atom) | ΔF at 300 K (meV/atom) | static ΔE (meV/atom) | crossing at 300 K (GPa) | static crossing (GPa) |
| --- | --- | --- | --- | --- | --- | --- |
| S1 | 13.479 | 0.000 | 0.00 | 0.00 | — | — |
| S2 | 14.424 | +0.945 | +5.65 | +7.24 | none | none |
| S3 | 14.630 | +1.151 | +7.72 | +10.79 | none | none |
| S7 | 13.779 | +0.300 | +8.22 | +9.46 | none | none |
| S9 | 14.299 | +0.820 | +8.90 | +10.41 | none | none |
| S4 | 14.584 | +1.105 | +9.14 | +10.94 | none | none |
| S11 | 15.389 | +1.910 | +17.44 | +21.67 | none | none |
| S6 | 15.373 | +1.894 | +20.24 | +23.79 | none | none |
| S19 | 15.474 | +1.995 | +20.26 | +24.86 | none | none |
| S12 | 15.636 | +2.157 | +21.75 | +26.39 | none | none |

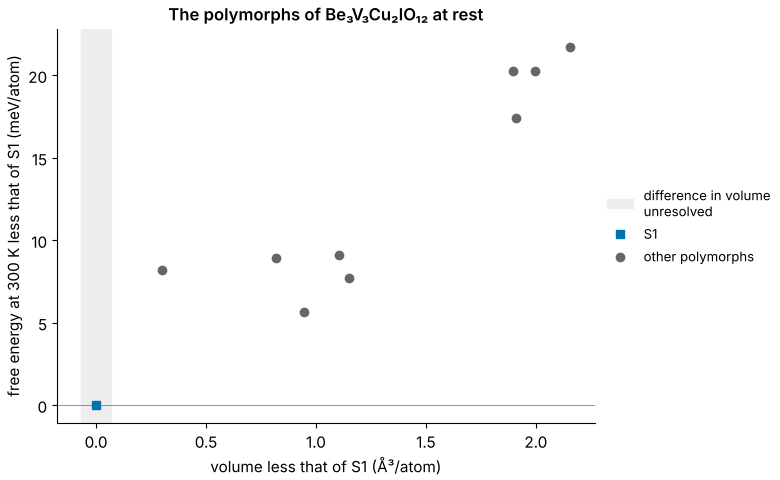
Each polymorph's free energy at 300 K against its static volume, both counted from those of S1. Pressure favours the points to the left.

First order neglects that two polymorphs may compress differently, so it holds only at a pressure that is small beside the bulk modulus. That of S1 is 66.3 GPa, and the order is followed to a fifth of it, 13.3 GPa. No polymorph that is more than 0.5% denser overtakes S1 at 300 K up to 13.3 GPa.

### How far to trust it

The thermal terms are the learned potential's and harmonic, which is poor for a polymorph with soft modes, and nothing here measures their error. The volumes are static ones at rest, so thermal expansion is left out. Only polymorphs that were calculated in DFT are compared, so a denser one that is high at rest would be missed, and so would decomposition into other compounds. The first-order comparison has no U, whose effect on that order wasn't calculated.
